# Photoelasticity: LiSn2Pd2Cl9, polymorph S1

The nominal charges in LiSn2Pd2Cl9 are Li +1, Sn +2, Pd +2 and Cl -1.

The modes are from r²SCAN+rVV10, and the response to a field from r²SCAN, in our DFT code.

A strain changes the refractive indices. The photoelastic tensor p is the slope of the inverse of ε∞ against the strain.

The relaxed cell was strained in each of the six ways, in both senses, with the atoms held at their fractional places. The stress in GPa, positive in tension, and the forces in eV/Å are from r²SCAN+rVV10 on a mesh of 6×5×4 k-points. ε∞ is from r²SCAN on a mesh of 5×4×3. That was only the starting mesh: at a gap of 1.40 eV our DFT code was left to choose the final one, which needn't settle ε∞ itself, and a finer start needn't end on a finer mesh. Shears are engineering strains, and tensors are listed as xx, yy, zz, yz, xz and xy. Our DFT code returned:

```
strain xx +1%
stress 0.9391 0.3324 0.3123 0.0236 -0.1000 0.0214
ε∞ 3.470611 4.113994 3.712145 0.031471 -0.354597 0.244088
Li1 -0.00814 -0.00873 0.00325
Cl1 0.05665 -0.02122 0.00127
Cl2 -0.04870 -0.01119 -0.03623
Cl3 0.02009 0.01482 -0.02656
Cl4 0.03996 0.01775 0.04807
Cl5 0.15155 0.03345 0.02549
Cl6 0.20948 -0.09200 -0.02367
Cl7 -0.07078 0.01383 0.02480
Cl8 -0.15733 -0.03034 -0.02837
Cl9 -0.22073 -0.01742 0.07025
Pd1 0.01630 0.00072 0.00675
Pd2 -0.02671 0.00492 0.02923
Sn1 0.13862 0.00964 -0.09391
Sn2 -0.10026 0.08578 -0.00036

strain xx -1%
stress -1.0155 -0.3609 -0.3425 -0.0261 0.1131 -0.0285
ε∞ 3.459843 4.144022 3.723711 0.031149 -0.338276 0.240163
Li1 0.01227 0.01070 -0.00343
Cl1 -0.06007 0.02361 -0.00212
Cl2 0.05024 0.01135 0.03960
Cl3 -0.02083 -0.01582 0.02693
Cl4 -0.04288 -0.02053 -0.05308
Cl5 -0.16004 -0.04036 -0.02836
Cl6 -0.22901 0.10292 0.02809
Cl7 0.07272 -0.01175 -0.02914
Cl8 0.16817 0.03805 0.03042
Cl9 0.23819 0.02157 -0.07925
Pd1 -0.02027 -0.00149 -0.00785
Pd2 0.02958 -0.00610 -0.03003
Sn1 -0.15146 -0.01653 0.10893
Sn2 0.11339 -0.09560 -0.00071

strain yy +1%
stress 0.3324 0.8795 0.2482 -0.0948 0.0538 -0.0613
ε∞ 3.456751 4.134064 3.713021 0.030306 -0.348083 0.242611
Li1 -0.00920 0.01104 0.01639
Cl1 0.05135 -0.13836 0.03845
Cl2 -0.02374 -0.01973 -0.01930
Cl3 0.03860 0.16615 -0.07348
Cl4 0.03023 0.02781 0.05150
Cl5 0.12274 -0.10508 0.06741
Cl6 0.03896 -0.03755 -0.00480
Cl7 -0.04119 0.04137 0.01407
Cl8 -0.11324 0.12859 -0.05624
Cl9 -0.01760 0.00481 0.00527
Pd1 -0.01620 -0.01275 0.01275
Pd2 0.02279 -0.01246 -0.02685
Sn1 -0.02852 0.05640 -0.07365
Sn2 -0.05495 -0.11024 0.04846

strain yy -1%
stress -0.3610 -0.9661 -0.2711 0.1142 -0.0596 0.0731
ε∞ 3.473121 4.125048 3.722635 0.032371 -0.344624 0.241777
Li1 0.01116 -0.01114 -0.01671
Cl1 -0.05599 0.15541 -0.04433
Cl2 0.02534 0.01987 0.02253
Cl3 -0.04282 -0.18550 0.07812
Cl4 -0.03392 -0.02840 -0.05697
Cl5 -0.13166 0.11573 -0.07303
Cl6 -0.04219 0.03914 0.00679
Cl7 0.04150 -0.04667 -0.01384
Cl8 0.12084 -0.14212 0.06147
Cl9 0.01697 -0.00599 -0.00621
Pd1 0.01579 0.01411 -0.01295
Pd2 -0.01882 0.01456 0.02594
Sn1 0.03556 -0.06650 0.08351
Sn2 0.05823 0.12752 -0.05429

strain zz +1%
stress 0.3117 0.2495 0.8351 0.0831 -0.0530 0.0628
ε∞ 3.453046 4.135742 3.730904 0.031717 -0.350659 0.247100
Li1 0.01686 0.00782 -0.00023
Cl1 0.00256 -0.02221 0.02089
Cl2 -0.07523 -0.05486 -0.14304
Cl3 0.03181 0.00840 -0.08554
Cl4 0.06949 0.04088 0.13890
Cl5 0.02485 -0.00034 0.01014
Cl6 0.00521 0.00147 -0.01237
Cl7 -0.06469 0.00744 0.00448
Cl8 -0.02316 0.01552 -0.02289
Cl9 -0.02846 -0.00857 0.02650
Pd1 0.02634 -0.00743 -0.14079
Pd2 -0.03785 -0.00652 0.07964
Sn1 -0.07549 -0.01833 0.05753
Sn2 0.12776 0.03674 0.06680

strain zz -1%
stress -0.3432 -0.2696 -0.9129 -0.0962 0.0594 -0.0690
ε∞ 3.476777 4.122631 3.705902 0.030861 -0.342260 0.237229
Li1 -0.01702 -0.00761 -0.00106
Cl1 -0.00283 0.02580 -0.02368
Cl2 0.08307 0.06029 0.15650
Cl3 -0.03571 -0.00648 0.09259
Cl4 -0.07767 -0.04679 -0.15073
Cl5 -0.02427 -0.00103 -0.01029
Cl6 -0.00751 -0.00080 0.01473
Cl7 0.06693 -0.00592 -0.00437
Cl8 0.02246 -0.01506 0.02421
Cl9 0.02820 0.00947 -0.02750
Pd1 -0.03034 0.00768 0.15556
Pd2 0.04603 0.00734 -0.08583
Sn1 0.09042 0.01597 -0.06791
Sn2 -0.14176 -0.04287 -0.07221

strain yz +2%
stress 0.0394 -0.2234 0.1673 0.4133 0.1328 0.0711
ε∞ 3.458425 4.123528 3.716444 0.055425 -0.341018 0.235663
Li1 0.02667 0.02533 -0.00434
Cl1 -0.02864 0.05904 -0.03746
Cl2 -0.05171 -0.03721 -0.11336
Cl3 -0.01889 -0.08158 0.00624
Cl4 0.05081 0.11097 0.09457
Cl5 0.01246 0.10849 -0.00870
Cl6 0.02413 -0.01592 -0.00745
Cl7 0.01336 -0.00478 -0.00700
Cl8 -0.01043 -0.10209 0.01167
Cl9 0.01254 0.02365 -0.01757
Pd1 -0.00044 -0.03378 -0.01265
Pd2 0.01806 0.00670 0.00118
Sn1 -0.06283 -0.14524 -0.02294
Sn2 0.01493 0.08641 0.11782

strain yz -2%
stress -0.0598 0.1937 -0.1904 -0.4099 -0.1416 -0.0766
ε∞ 3.472454 4.136825 3.720799 0.006889 -0.352055 0.248903
Li1 -0.02543 -0.02513 0.00322
Cl1 0.02741 -0.05174 0.03409
Cl2 0.05662 0.03883 0.12059
Cl3 0.01643 0.07607 -0.00414
Cl4 -0.06091 -0.11543 -0.10845
Cl5 -0.01495 -0.10652 0.00695
Cl6 -0.02618 0.01591 0.00875
Cl7 -0.01168 0.00563 0.00804
Cl8 0.01259 0.09758 -0.00966
Cl9 -0.01471 -0.02420 0.01704
Pd1 0.00052 0.03440 0.01229
Pd2 -0.01557 -0.00484 -0.00087
Sn1 0.07367 0.14369 0.03703
Sn2 -0.01782 -0.08426 -0.12487

strain xz +2%
stress -0.2405 0.1047 -0.1441 0.1362 0.6500 0.0407
ε∞ 3.441909 4.101920 3.704105 0.037319 -0.327531 0.236304
Li1 0.00796 0.02988 0.02171
Cl1 -0.01339 -0.02669 0.00792
Cl2 -0.07068 -0.05191 -0.14686
Cl3 -0.05053 -0.01590 0.07295
Cl4 0.11041 0.05783 0.15894
Cl5 0.05515 0.01637 0.03344
Cl6 -0.02659 0.01106 0.02725
Cl7 0.03975 0.01215 -0.10887
Cl8 -0.05346 0.00904 -0.03994
Cl9 0.15649 0.00631 -0.07042
Pd1 -0.04068 -0.00433 0.06229
Pd2 0.11629 0.00896 -0.12352
Sn1 -0.18089 -0.07226 -0.17426
Sn2 -0.04983 0.01949 0.27938

strain xz -2%
stress 0.1858 -0.1218 0.0805 -0.1382 -0.6323 -0.0529
ε∞ 3.489991 4.159569 3.733613 0.024745 -0.365817 0.248450
Li1 -0.00824 -0.02932 -0.02126
Cl1 0.01405 0.02812 -0.00817
Cl2 0.07844 0.05713 0.15835
Cl3 0.04766 0.01549 -0.06697
Cl4 -0.11876 -0.06480 -0.17514
Cl5 -0.05734 -0.02029 -0.03281
Cl6 0.02120 -0.00921 -0.02530
Cl7 -0.02815 -0.00825 0.10138
Cl8 0.05663 -0.00753 0.03860
Cl9 -0.14532 -0.00247 0.06528
Pd1 0.04177 0.00529 -0.06177
Pd2 -0.10635 -0.00772 0.11143
Sn1 0.17698 0.07195 0.18804
Sn2 0.02742 -0.02836 -0.27165

strain xy +2%
stress 0.0228 -0.1574 0.1219 0.0758 0.0438 0.6176
ε∞ 3.464377 4.127072 3.718578 0.028158 -0.343326 0.260027
Li1 -0.00369 -0.01159 0.01403
Cl1 -0.04379 0.10366 -0.02415
Cl2 -0.02552 -0.04703 -0.05416
Cl3 0.04422 0.07236 -0.01956
Cl4 0.03982 0.05899 0.05093
Cl5 0.06892 0.22238 0.01370
Cl6 -0.20389 0.10506 0.02340
Cl7 0.01611 -0.05940 0.01855
Cl8 -0.04847 -0.18745 -0.00959
Cl9 -0.04635 -0.04824 0.01329
Pd1 -0.02565 -0.00738 0.00817
Pd2 -0.00138 -0.02116 0.02406
Sn1 0.03278 -0.06447 -0.07119
Sn2 0.19690 -0.11572 0.01252

strain xy -2%
stress -0.0768 0.1110 -0.1415 -0.0721 -0.0505 -0.6111
ε∞ 3.467656 4.135999 3.717809 0.034153 -0.349892 0.224736
Li1 0.00645 0.01297 -0.01464
Cl1 0.04001 -0.09614 0.02123
Cl2 0.02705 0.04702 0.05757
Cl3 -0.04361 -0.07653 0.01981
Cl4 -0.04439 -0.05899 -0.05860
Cl5 -0.09171 -0.21716 -0.02312
Cl6 0.18565 -0.09806 -0.01864
Cl7 -0.01607 0.05754 -0.01838
Cl8 0.06527 0.18158 0.01716
Cl9 0.04847 0.04664 -0.01416
Pd1 0.02738 0.00979 -0.00829
Pd2 0.00751 0.01768 -0.02315
Sn1 -0.02868 0.05987 0.08113
Sn2 -0.18332 0.11380 -0.01791
```

For the strain xx, ε∞ xx has the slope (3.470611 − 3.459843)/0.02 = 0.5384. The slope of the inverse is −ε∞⁻¹ (slope) ε∞⁻¹. Here and for the indices, ε∞ is the unstrained one of the permittivity's run, from a mesh of 5×4×3, whose xx, yy, zz, yz, xz and xy are 3.4643, 4.1274, 3.7171, 0.0312, -0.3460, 0.2417. With the light's pairs xx, yy, zz, yz, xz and xy as rows and the strains as columns, and averaged over the symmetry, p with the atoms held is:

```
-0.030   0.073   0.112   0.024   0.086   0.013
 0.091  -0.026  -0.034   0.019   0.084   0.020
 0.054   0.038  -0.085   0.007   0.042  -0.004
-0.008   0.005  -0.007  -0.077  -0.017   0.005
 0.066   0.024   0.035  -0.013  -0.061  -0.012
-0.019  -0.005  -0.039   0.013   0.009  -0.063
```

The strain's forces shift the atoms by the inverse of the force constants times those forces, and the Raman tensors turn the shifts into a further change of ε∞, 4π/V times their product. That adds:

```
 0.415   0.225   0.173  -0.022  -0.029  -0.077
 0.147   0.181   0.214  -0.025  -0.051  -0.039
 0.199   0.269   0.350   0.026   0.024  -0.008
-0.021  -0.039   0.005   0.047   0.019   0.000
 0.015   0.034  -0.028   0.009   0.073   0.006
-0.069  -0.055   0.032  -0.015  -0.018   0.053
```

So the whole tensor is:

```
 0.385   0.299   0.285   0.001   0.057  -0.064
 0.238   0.155   0.180  -0.006   0.033  -0.019
 0.253   0.307   0.265   0.032   0.065  -0.012
-0.029  -0.033  -0.002  -0.030   0.002   0.005
 0.081   0.058   0.006  -0.004   0.013  -0.006
-0.088  -0.059  -0.007  -0.002  -0.010  -0.011
```

The strain xx was repeated from a mesh of 6×6×4, which returned these values of ε∞ for its two senses:

```
3.470602 4.113905 3.711966 0.031524 -0.354594 0.244025
3.459743 4.143753 3.723601 0.031218 -0.338262 0.240149
```

Its largest entry is p₁₁ = 0.385. The tests of the frequencies move the ions' part by up to 0.0004, and the Raman tensors' error by up to 0.0066. That repeat moves its column by up to 0.0006. In quadrature, and rounded up, that is ±0.007. The cutoff and the size of the strains weren't tested.

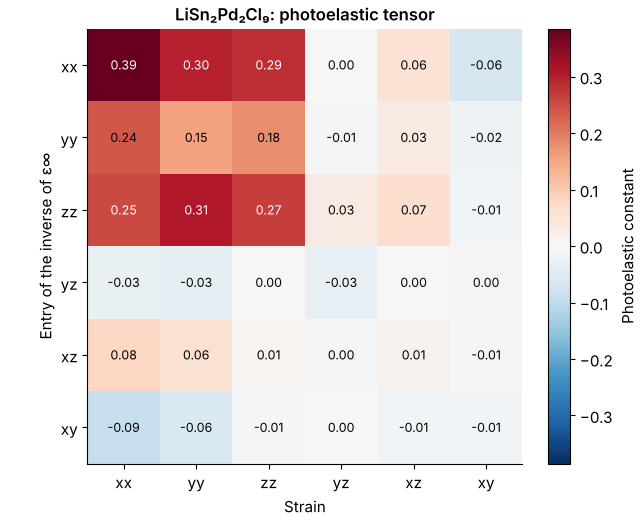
The photoelastic constants of polymorph S1 of LiSn2Pd2Cl9, with the atoms free: the change of each entry of the inverse of ε∞ for each strain.

The same stresses and forces give the elastic constants in GPa, with the atoms free:

```
17.8   8.6   8.5  -0.7  -1.8  -2.0
 8.6  21.1   7.8  -0.1  -1.3   2.3
 8.5   7.8  21.5   2.7  -3.5   0.2
-0.7  -0.1   2.7   6.7   0.5  -2.5
-1.8  -1.3  -3.5   0.5   7.7   0.0
-2.0   2.3   0.2  -2.5   0.0   5.8
```

Their inverse gives the strains for a pressure of 1 GPa as -3.0591, -2.5543, -3.1142, 1.2495, -2.6660, 0.5281%. Through p, ε∞ then changes by 0.34733, 0.29649 and 0.34060 along x, y and z, and over 2n that is 0.09330, 0.07297 and 0.08833 in the index for each GPa.

Sound bends light in proportion to n⁶p²/ρv³. The density ρ is 3503 kg/m³, and the speed v of a compression along each axis, taken as √(C/ρ) with that axis's own constant, is 2256, 2455 and 2476 m/s. With the light's polarisation as rows and the sound's direction as columns, the figures in 10⁻¹⁵ s³/kg are:

```
153.39   71.60   63.64
 99.04   32.40   42.64
 81.97   93.58   67.83
```

That leaves out the coupling to shear waves along an axis of low symmetry.

The error bars are numerical, and rounded up. They leave out the functional's own error, which is usually the larger, and all effects of temperature.

These are this log's own runs. The modes and the unstrained crystal's tensors are from those of the earlier logs, whose wall times name their builds.

```
Our DFT code, r²SCAN+rVV10, the stress and forces of a strained cell: 14 atoms (P1 at rest), 6×5×4 k-points, 500 eV, 9 s (median of 12 runs) on one NVIDIA H100 GPU
Our DFT code, r²SCAN, ε∞ of a strained cell: 14 atoms (P1 at rest), 5×4×3 k-points, 500 eV, 85 s (median of 12 runs) on one NVIDIA H100 GPU; the unmoved cell's ε∞ took 4 s, but in a newer build
Our DFT code, r²SCAN, ε∞ of a strained cell, from a finer mesh: 14 atoms (P1 at rest), 6×6×4 k-points, 500 eV, 106 s (median of 2 runs) on one NVIDIA H100 GPU
```
